# Bound pairs of defects: KTl2Zn12Ag6Au3F36, polymorph F1-3

The nominal charges in KTl2Zn12Ag6Au3F36 are K +1, Tl +1, Zn +2, Ag +1, Au +1 and F -1.

Defects of opposite charge attract, and two antisites that undo each other can sit side by side. So the cheapest neutral exchanges or pairs of vacancies were put in one cell and relaxed, the first on its chosen site and the second on the nearest site of its kind. A vacancy near its own interstitial wasn't tried. Such a pair may heal, but where it doesn't it can be much cheaper than the two apart. Such a cell is neutral, but its dipole still meets its images. That is taken away as for two point charges, of the size that the two have when apart, in the static permittivity, and half of it joins the error bar, taken at their nominal charges if those are larger.

The supercell of 120 atoms, the settings of VASP's r²SCAN+rVV10, the formation energy and the crystal's chemical potentials are those of the native point defects. There the perfect cell's energy was −1435.2602 eV, and HSE06's band edges gave E_v = 1.663 eV and a gap of 2.23 eV.

## The Ag-on-K antisite with the K-on-Ag antisite

The two sites are 3.14 Å apart in the perfect crystal. VASP printed this energy after each step of the relaxation, in eV, and then these last iterations.

```
   1 F= -.14349033E+04 E0= -.14349033E+04  d E =-.548075E-27
   1 F= -.14351607E+04 E0= -.14351607E+04  d E =-.143516E+04
   2 F= -.14352213E+04 E0= -.14352213E+04  d E =-.143522E+04
   3 F= -.14352395E+04 E0= -.14352395E+04  d E =-.143524E+04
   4 F= -.14352484E+04 E0= -.14352484E+04  d E =-.143525E+04
   5 F= -.14352511E+04 E0= -.14352511E+04  d E =-.143525E+04
   1 F= -.14352521E+04 E0= -.14352521E+04  d E =-.103951E-31

       N       E                     dE             d eps       ncg     rms          rms(c)
...
DAV:   6    -0.143525422148E+04    0.20915E-02   -0.65557E-03  1440   0.193E-01    0.330E-01
DAV:   7    -0.143525261887E+04    0.16026E-02   -0.76481E-03  1288   0.220E-01    0.123E-01
DAV:   8    -0.143525270873E+04   -0.89858E-04   -0.53237E-03  1408   0.200E-01    0.160E-01
DAV:   9    -0.143525214605E+04    0.56268E-03   -0.12366E-03   936   0.213E-01    0.124E-01
DAV:  10    -0.143525222286E+04   -0.76810E-04   -0.53862E-03  1280   0.169E-01    0.113E-01
DAV:  11    -0.143525212969E+04    0.93175E-04   -0.77493E-04   736   0.697E-02
   1 F= -.14352521E+04 E0= -.14352521E+04  d E =-.103951E-31

  free  energy   TOTEN  =     -1435.25212969 eV
  energy  without entropy=    -1435.25212969  energy(sigma->0) =    -1435.25212969
```

With the other k-point the same atoms gave this.

```
   1 F= -.14352731E+04 E0= -.14352731E+04  d E =-.334809E-18
```

Among the native defects, the two relaxed states gave these values.

| State | E_defect − E_perfect (eV) | Far atoms' constant (V) | E_corr (eV) | E_f against the pure elements, at E_F = 0 (eV) |
|---|---|---|---|---|
| Ag-on-K antisite at 0 | −11.479 | 0.000 | 0.000 | 3.85 |
| K-on-Ag antisite at 0 | 11.451 | 0.000 | 0.000 | −3.87 |

The pair's cell lies −1435.2521 − (−1435.2602) = 0.008 eV from the perfect one, and its largest force ended at 0.041 eV/Å. The relaxation and the second sampling of k took 25 min of wall time on 16 CPU cores. Far apart the two are cheapest at charges 0 and 0, where they cost (−11.479) + (0.000) + (11.451) + (0.000) = −0.028 eV, counting each one's difference and its correction. Their binding energy is −0.028 − (0.008) = −0.04 ± 0.02 eV, where a positive value means that they attract. The error bar covers the k-points, the corrections and the three relaxations, and leaves out strain between images and the functional. An exchange adds and removes nothing, so the pair costs 0.01 eV under any conditions.

## The Ag-on-Tl antisite with the Tl-on-Ag antisite

The two sites are 2.97 Å apart in the perfect crystal. VASP printed this energy after each step of the relaxation, in eV, and then these last iterations.

```
   1 F= -.14346815E+04 E0= -.14346815E+04  d E =-.443703E-19
   1 F= -.14351068E+04 E0= -.14351068E+04  d E =-.143511E+04
   2 F= -.14352046E+04 E0= -.14352046E+04  d E =-.143520E+04
   3 F= -.14352359E+04 E0= -.14352359E+04  d E =-.143524E+04
   4 F= -.14352451E+04 E0= -.14352451E+04  d E =-.143525E+04
   5 F= -.14352525E+04 E0= -.14352525E+04  d E =-.143525E+04
   6 F= -.14352547E+04 E0= -.14352547E+04  d E =-.143525E+04
   7 F= -.14352560E+04 E0= -.14352560E+04  d E =-.143526E+04
   8 F= -.14352575E+04 E0= -.14352575E+04  d E =-.143526E+04
   9 F= -.14352575E+04 E0= -.14352575E+04  d E =-.143526E+04
   1 F= -.14352584E+04 E0= -.14352584E+04  d E =-.124707E-24
   1 F= -.14350489E+04 E0= -.14350489E+04  d E =-.390844E-27
   1 F= -.14352573E+04 E0= -.14352573E+04  d E =-.307141E-26

       N       E                     dE             d eps       ncg     rms          rms(c)
...
DAV:  11    -0.143526389849E+04    0.13177E-02   -0.18890E-02  1120   0.338E-01    0.609E-01
DAV:  12    -0.143525793060E+04    0.59679E-02   -0.20890E-02  1600   0.581E-01    0.235E-01
DAV:  13    -0.143525812432E+04   -0.19372E-03   -0.22459E-02  1536   0.639E-01    0.251E-01
DAV:  14    -0.143525728957E+04    0.83475E-03   -0.52292E-03  1472   0.277E-01    0.173E-01
DAV:  15    -0.143525731043E+04   -0.20861E-04   -0.63765E-03  1232   0.188E-01    0.918E-02
DAV:  16    -0.143525732093E+04   -0.10497E-04   -0.63822E-04   616   0.672E-02
   1 F= -.14352573E+04 E0= -.14352573E+04  d E =-.307141E-26

  free  energy   TOTEN  =     -1435.25732093 eV
  energy  without entropy=    -1435.25732093  energy(sigma->0) =    -1435.25732093
```

With the other k-point the same atoms gave this.

```
   1 F= -.14352808E+04 E0= -.14352808E+04  d E =-.533312E-23
```

Among the native defects, the two relaxed states gave these values.

| State | E_defect − E_perfect (eV) | Far atoms' constant (V) | E_corr (eV) | E_f against the pure elements, at E_F = 0 (eV) |
|---|---|---|---|---|
| Ag-on-Tl antisite at 0 | 33.321 | 0.000 | 0.000 | 1.54 |
| Tl-on-Ag antisite at 0 | −33.239 | 0.000 | 0.000 | −1.46 |

The pair's cell lies −1435.2573 − (−1435.2602) = 0.003 eV from the perfect one, and its largest force ended at 0.065 eV/Å. The relaxation and the second sampling of k took 45 min of wall time on 16 CPU cores. Far apart the two are cheapest at charges 0 and 0, where they cost (33.321) + (0.000) + (−33.239) + (0.000) = 0.082 eV, counting each one's difference and its correction. Their binding energy is 0.082 − (0.003) = 0.08 ± 0.01 eV, where a positive value means that they attract. The error bar covers the k-points, the corrections and the three relaxations, and leaves out strain between images and the functional. An exchange adds and removes nothing, so the pair costs 0.00 eV under any conditions.

## The K-on-Tl antisite with the Tl-on-K antisite

The two sites are 6.86 Å apart in the perfect crystal. VASP printed this energy after each step of the relaxation, in eV, and then these last iterations.

```
   1 F= -.14348688E+04 E0= -.14348688E+04  d E =-.175147E-29
   1 F= -.14350754E+04 E0= -.14350754E+04  d E =-.143508E+04
   2 F= -.14351079E+04 E0= -.14351079E+04  d E =-.143511E+04
   3 F= -.14351153E+04 E0= -.14351153E+04  d E =-.143512E+04
   4 F= -.14351190E+04 E0= -.14351190E+04  d E =-.143512E+04
   1 F= -.14351205E+04 E0= -.14351205E+04  d E =-.240030E-27
   1 F= -.14349288E+04 E0= -.14349288E+04  d E =-.100625E-26
   1 F= -.14351154E+04 E0= -.14351154E+04  d E =-.368926E-28
   1 F= -.14351204E+04 E0= -.14351204E+04  d E =-.318495E-27

       N       E                     dE             d eps       ncg     rms          rms(c)
...
DAV:   6    -0.143512231694E+04    0.34566E-02   -0.16376E-02  1408   0.290E-01    0.381E-01
DAV:   7    -0.143512003103E+04    0.22859E-02   -0.13345E-02  1576   0.457E-01    0.133E-01
DAV:   8    -0.143512037595E+04   -0.34492E-03   -0.52051E-03  1272   0.164E-01    0.150E-01
DAV:   9    -0.143511981890E+04    0.55705E-03   -0.27914E-04   648   0.311E-01    0.892E-02
DAV:  10    -0.143512031695E+04   -0.49805E-03   -0.88669E-03  1448   0.247E-01    0.145E-01
DAV:  11    -0.143512038854E+04   -0.71597E-04   -0.16967E-03  1000   0.854E-02
   1 F= -.14351204E+04 E0= -.14351204E+04  d E =-.318495E-27

  free  energy   TOTEN  =     -1435.12038854 eV
  energy  without entropy=    -1435.12038854  energy(sigma->0) =    -1435.12038854
```

With the other k-point the same atoms gave this.

```
   1 F= -.14351283E+04 E0= -.14351283E+04  d E =-.193588E-14
```

Among the native defects, the two relaxed states gave these values.

| State | E_defect − E_perfect (eV) | Far atoms' constant (V) | E_corr (eV) | E_f against the pure elements, at E_F = 0 (eV) |
|---|---|---|---|---|
| K-on-Tl antisite at 0 | 44.957 | 0.000 | 0.000 | −2.15 |
| Tl-on-K antisite at 0 | −44.804 | 0.000 | 0.000 | 2.30 |

The pair's cell lies −1435.1204 − (−1435.2602) = 0.140 eV from the perfect one, and its largest force ended at 0.033 eV/Å. The relaxation and the second sampling of k took 22 min of wall time on 16 CPU cores. Far apart the two are cheapest at charges 0 and 0, where they cost (44.957) + (0.000) + (−44.804) + (0.000) = 0.153 eV, counting each one's difference and its correction. Their binding energy is 0.153 − (0.140) = 0.01 ± 0.01 eV, where a positive value means that they attract. The error bar covers the k-points, the corrections and the three relaxations, and leaves out strain between images and the functional. An exchange adds and removes nothing, so the pair costs 0.14 eV under any conditions.

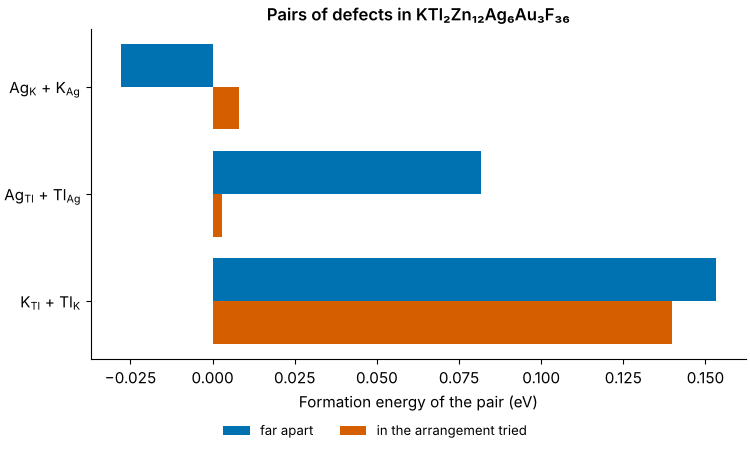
Each neutral pair's formation energy with its two defects far apart, and with the second on the nearest site of its kind to the first one's chosen site, which needn't be the closest pair in the crystal. The difference is their binding energy. A subscript is the site.

One arrangement of each pair was tried: the first defect on its chosen site, and the second on the nearest to that, which needn't be its own best. Another may bind more strongly.
